# Inelastic neutron scattering: CaTi2V4O15, polymorph S40

The nominal charges in CaTi2V4O15 are Ca +2, Ti +4, V +5 and O -2.

The phonons here are calculated in the learned interatomic potential that was used for the structure search.

A neutron that creates a phonon loses that phonon's energy, so the scattering at each momentum transfer Q maps the spectrum. For one mode of angular frequency ω and eigenvector e, the strength is |Σ b·exp(−Q·U·Q/2)·(Q·e)/√m|²·(n + 1)·ħ/(2ω). Σ runs over the primitive cell's N atoms, b is the natural element's coherent scattering length in pymatgen's table, U the atom's mean square displacement, m its mass and n the mode's occupation. The dynamical matrix is taken at Q with the atoms' positions in its phases, so e already holds the phase factor through which the atoms interfere. S(Q, E) is the sum of the strengths in an energy bin, averaged over the directions of Q, and divided by N and by the bin's width. Modes under 0.1 THz are left out.

## Polymorph S40

The phonons are the learned potential's, from a supercell of 2288 atoms. In each of 40 shells of Q, 0.25 1/Å thick, 100 vectors were drawn at random. The table gives S(Q, E) in thousandths of fm² per meV and atom, averaged over ranges of Q in 1/Å. Empty rows are skipped. Below the optical modes the scattering comes from few of the vectors, and is the least sure. Warming fills the low modes, but its thermal factor also weakens every one-phonon line, so the warm spectrum can lie under the cold one at high energies.

| Energy (meV) | 20 K, Q 0 to 2 | 20 K, Q 2 to 4 | 20 K, Q 4 to 6 | 20 K, Q 6 to 8 | 20 K, Q 8 to 10 | 300 K, Q 2 to 10 |
| --- | --- | --- | --- | --- | --- | --- |
| 0.0 to 2.6 | 0.1 | 5.8 | 6.1 | 20.1 | 18.9 | 81.4 |
| 2.6 to 5.2 | 0.2 | 6.6 | 15.1 | 30.1 | 48.3 | 94.3 |
| 5.2 to 7.9 | 0.8 | 19.1 | 49.9 | 80.8 | 122.5 | 171.8 |
| 7.9 to 10.5 | 1.0 | 28.2 | 74.7 | 119.4 | 173.7 | 188.6 |
| 10.5 to 13.1 | 1.4 | 33.8 | 85.1 | 143.3 | 199.3 | 184.2 |
| 13.1 to 15.7 | 1.6 | 28.2 | 73.3 | 123.0 | 177.9 | 137.7 |
| 15.7 to 18.4 | 1.3 | 20.7 | 50.5 | 92.7 | 131.6 | 89.2 |
| 18.4 to 21.0 | 1.3 | 18.8 | 46.5 | 80.4 | 110.8 | 72.2 |
| 21.0 to 23.6 | 1.3 | 16.7 | 43.0 | 74.9 | 107.3 | 63.5 |
| 23.6 to 26.2 | 1.5 | 16.5 | 41.9 | 73.2 | 104.6 | 57.1 |
| 26.2 to 28.9 | 1.7 | 16.2 | 41.1 | 69.0 | 98.6 | 51.7 |
| 28.9 to 31.5 | 1.7 | 15.4 | 38.3 | 67.9 | 94.0 | 47.8 |
| 31.5 to 34.1 | 2.2 | 14.7 | 35.1 | 65.3 | 89.4 | 43.0 |
| 34.1 to 36.7 | 1.6 | 10.8 | 26.7 | 46.6 | 66.1 | 30.7 |
| 36.7 to 39.4 | 1.7 | 10.6 | 25.9 | 45.0 | 64.9 | 29.1 |
| 39.4 to 42.0 | 2.3 | 11.5 | 31.2 | 51.9 | 75.3 | 32.4 |
| 42.0 to 44.6 | 2.6 | 13.0 | 33.1 | 56.9 | 87.3 | 35.8 |
| 44.6 to 47.2 | 2.4 | 9.2 | 25.1 | 45.1 | 64.5 | 26.9 |
| 47.2 to 49.9 | 2.2 | 10.5 | 25.0 | 47.2 | 64.9 | 28.0 |
| 49.9 to 52.5 | 1.6 | 7.6 | 19.0 | 35.7 | 53.6 | 21.7 |
| 52.5 to 55.1 | 1.0 | 5.2 | 12.2 | 22.8 | 33.2 | 13.5 |
| 55.1 to 57.7 | 0.4 | 2.2 | 5.3 | 9.7 | 13.9 | 5.6 |
| 57.7 to 60.4 | 0.2 | 0.8 | 2.2 | 4.3 | 6.5 | 2.5 |
| 60.4 to 63.0 | 0.2 | 0.9 | 2.6 | 4.6 | 6.7 | 2.7 |
| 63.0 to 65.6 | 0.0 | 0.2 | 0.6 | 1.0 | 1.3 | 0.6 |
| 65.6 to 68.2 | 0.1 | 0.6 | 1.3 | 2.4 | 3.1 | 1.2 |
| 68.2 to 70.9 | 0.3 | 1.7 | 4.2 | 7.9 | 10.8 | 3.9 |
| 70.9 to 73.5 | 0.2 | 0.8 | 2.1 | 3.9 | 5.7 | 2.1 |
| 73.5 to 76.1 | 0.1 | 0.7 | 2.0 | 3.7 | 5.3 | 2.0 |
| 76.1 to 78.7 | 0.1 | 0.7 | 1.6 | 2.8 | 4.0 | 1.6 |
| 78.7 to 81.4 | 0.1 | 0.8 | 2.2 | 3.6 | 5.6 | 2.1 |
| 81.4 to 84.0 | 0.1 | 1.1 | 2.8 | 5.0 | 7.3 | 2.8 |
| 84.0 to 86.6 | 0.2 | 1.5 | 4.1 | 6.7 | 10.2 | 3.9 |
| 86.6 to 89.2 | 0.1 | 0.9 | 2.6 | 4.4 | 6.9 | 2.6 |
| 89.2 to 91.9 | 0.1 | 1.0 | 2.5 | 4.6 | 7.0 | 2.6 |
| 91.9 to 94.5 | 0.2 | 1.8 | 4.7 | 8.4 | 12.5 | 4.7 |
| 94.5 to 97.1 | 0.1 | 1.3 | 3.6 | 6.2 | 8.9 | 3.5 |
| 97.1 to 99.7 | 0.1 | 0.7 | 1.8 | 3.3 | 4.1 | 1.7 |
| 99.7 to 102.4 | 0.1 | 1.0 | 2.4 | 4.4 | 6.8 | 2.6 |
| 102.4 to 105.0 | 0.1 | 0.7 | 1.8 | 3.5 | 4.7 | 1.9 |
| 105.0 to 107.6 | 0.1 | 0.5 | 1.3 | 2.0 | 2.9 | 1.2 |
| 107.6 to 110.2 | 0.1 | 0.9 | 2.4 | 3.8 | 5.7 | 2.2 |
| 110.2 to 112.9 | 0.3 | 1.5 | 4.0 | 6.7 | 10.1 | 3.8 |
| 112.9 to 115.5 | 0.2 | 0.6 | 1.7 | 3.4 | 5.1 | 1.8 |
| 115.5 to 118.1 | 0.7 | 2.5 | 6.2 | 11.3 | 16.3 | 6.2 |
| 118.1 to 120.7 | 0.3 | 1.4 | 3.4 | 6.2 | 10.0 | 3.5 |
| 120.7 to 123.4 | 0.5 | 2.1 | 5.4 | 10.3 | 15.7 | 5.4 |
| 123.4 to 126.0 | 0.1 | 0.7 | 1.9 | 3.2 | 4.5 | 1.7 |
| 126.0 to 128.6 | 0.3 | 1.4 | 3.8 | 6.2 | 9.3 | 3.5 |
| 128.6 to 131.2 | 0.2 | 0.7 | 1.9 | 3.6 | 5.5 | 1.9 |
| 131.2 to 133.9 | 0.0 | 0.0 | 0.0 | 0.0 | 0.0 | 0.0 |

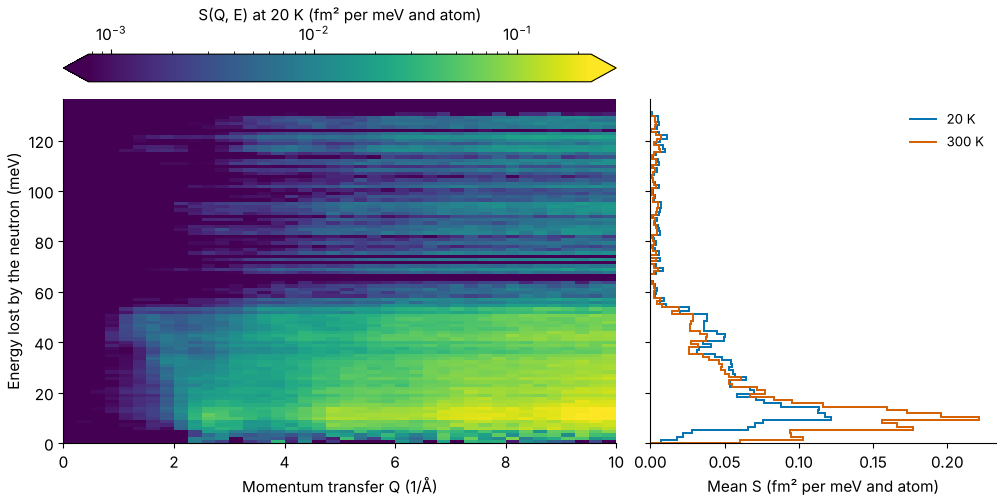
The coherent one-phonon scattering by a powder of S40 at 20 K (left, on a logarithmic scale), and its mean over Q from 2 to 10 1/Å at two temperatures (right). The speckle comes from sampling 100 vectors in each shell of Q.

These are the peaks of the mean spectrum at 20 K. A peak is a bin, 1.31 meV wide, that stands over three combined standard errors above the dip between it and any higher one. The search starts after the first bin that lies wholly above 0.1 THz, and at most the ten highest are listed.

| Energy (meV) | THz | S (fm² per meV and atom) | Standard error of S over ten batches of directions |
| --- | --- | --- | --- |
| 9.8 | 2.38 | 0.1220 | ±0.0026 |
| 20.3 | 4.92 | 0.0701 | ±0.0009 |
| 25.6 | 6.19 | 0.0643 | ±0.0009 |
| 38.7 | 9.36 | 0.0407 | ±0.0010 |
| 42.6 | 10.31 | 0.0504 | ±0.0004 |
| 53.1 | 12.85 | 0.0259 | ±0.0005 |
| 57.1 | 13.80 | 0.0091 | ±0.0003 |
| 68.9 | 16.66 | 0.0083 | ±0.0001 |
| 116.1 | 28.08 | 0.0097 | ±0.0002 |
| 121.4 | 29.35 | 0.0109 | ±0.0003 |

## Limits

As a test, six supercells were drawn from the harmonic phonons' own distribution of displacements, with zero-point motion. This is the rms force that the harmonic constants miss in them, as a share of the whole, at the first of 100, 300 and 600 K where it passes 40%. The test's supercell is smaller than the phonons', and has harmonic constants of its own. A large share need not shift an element's mean frequency much.

| T (K) | All atoms of S40 | O | Ca | Ti | V |
| --- | --- | --- | --- | --- | --- |
| 600 | 38% | 38% | 48% | 52% | 32% |

The bars cover the sampling alone. Incoherent scattering, absorption, scattering by several phonons and the modes' widths are left out, as is which Q and E an instrument can reach. With the force constants interpolated between the supercell's own wave vectors, S40 has imaginary modes down to 0.48i THz, which are left out of any sum that meets them. At q = (−3/22, 1/22, −4/11) in the conventional cell's reciprocal axes, interpolation gives 0.48i THz, and a supercell that holds that wave vector gives 0.99 THz. So that mode is an artefact of the interpolation. False softness tends to overstate the atoms' thermal motion, and makes other values that hang on the lowest modes less sure. For Ti in S40 52% of the rms force isn't harmonic at 600 K, so that element's motion is rough from there. No separate long-range electric term is added to the phonons, so the splitting of longitudinal from transverse optical modes is missing at Γ and rough near it.
